# The orderings of Ba3Sr2PbSe6O18 on framework F1

The nominal charges in Ba3Sr2PbSe6O18 are Ba +2, Sr +2, Pb +2, Se +4 and O -2. This lists ways in which its elements can be arranged on one framework, each relaxed, atoms and cell together. These energies come from a learned interatomic potential, not from DFT, and are for static structures at zero pressure.

Framework F1 was taken from state S1. In its cell of 60 atoms, Sr, Ba and Pb share sites, which gives 13860 arrangements. With the shared sites taken as alike it has space group P21/m, and 12 symmetry operations map the cell on itself. Symmetry leaves 1190 distinct ones, and all were relaxed.

The mean cell, in Å and degrees: a 8.678, b 10.661, c 11.063, α 107.0, β 92.5, γ 98.0
Its other atoms, in fractional coordinates:
Se 0.010 0.613 0.148
Se 0.654 0.719 0.182
Se 0.176 0.944 0.979
Se 0.488 0.388 0.351
Se 0.344 0.281 0.814
Se 0.986 0.387 0.850
Se 0.511 0.612 0.647
Se 0.818 0.053 0.018
Se 0.674 0.945 0.479
Se 0.320 0.051 0.516
Se 0.842 0.279 0.314
Se 0.153 0.720 0.683
O 0.317 0.449 0.354
O 0.347 0.885 0.975
O 0.623 0.603 0.258
O 0.877 0.392 0.235
O 0.190 0.042 0.131
O 0.483 0.778 0.188
O 0.025 0.709 0.301
O 0.474 0.288 0.200
O 0.639 0.623 0.028
O 0.782 0.941 0.098
O 0.182 0.555 0.142
O 0.041 0.728 0.071
O 0.648 0.114 0.022
O 0.682 0.552 0.644
O 0.950 0.274 0.929
O 0.211 0.057 0.900
O 0.524 0.709 0.799
O 0.815 0.448 0.855
O 0.359 0.378 0.967
O 0.805 0.956 0.866
O 0.971 0.290 0.698
O 0.120 0.606 0.761
O 0.515 0.221 0.808
O 0.377 0.395 0.737
O 0.981 0.778 0.687
O 0.013 0.219 0.309
O 0.287 0.936 0.593
O 0.547 0.724 0.567
O 0.855 0.376 0.466
O 0.149 0.111 0.523
O 0.690 0.044 0.632
O 0.140 0.623 0.530
O 0.306 0.956 0.363
O 0.451 0.277 0.432
O 0.845 0.885 0.473
O 0.709 0.058 0.400
The shared sites:
1 0.323 0.702 0.374
2 0.504 0.964 0.790
3 0.659 0.370 0.042
4 0.837 0.630 0.457
5 0.338 0.630 0.956
6 0.493 0.034 0.206
7 0.672 0.298 0.623
8 0.823 0.700 0.873
9 0.002 0.962 0.290
10 0.161 0.370 0.541
11 0.170 0.296 0.124
12 0.992 0.035 0.707

Each line gives the elements on the shared sites in that order, the space group before relaxing if it isn't P1, the number of arrangements that symmetry makes the same as this one, the relaxed volume in Å³/atom, and the energy in meV per atom above the lowest state of Ba3Sr2PbSe6O18 that the search found. These are the 100 lowest of the 1190, in no order.

Ba Pb Sr Sr Ba Ba Ba Pb Ba Ba Sr Sr, ×12, 16.09, +1.4
Ba Ba Ba Sr Sr Ba Sr Pb Pb Sr Ba Ba, ×12, 16.08, +2.1
Ba Sr Sr Sr Sr Ba Ba Ba Ba Ba Pb Pb, ×12, 16.08, +2.1
Ba Sr Sr Sr Ba Ba Sr Ba Ba Ba Pb Pb, ×12, 16.08, +2.1
Ba Ba Ba Ba Sr Ba Sr Sr Pb Pb Ba Sr, ×12, 16.07, +2.1
Ba Ba Ba Ba Sr Sr Sr Pb Sr Pb Ba Ba, ×12, 16.06, +0.5
Ba Ba Pb Sr Sr Sr Sr Ba Ba Pb Ba Ba, ×12, 16.10, +2.3
Pb Ba Sr Sr Sr Ba Ba Ba Ba Pb Sr Ba, ×12, 16.09, +2.3
Pb Sr Sr Sr Ba Ba Ba Ba Ba Pb Sr Ba, ×12, 16.09, +1.6
Ba Sr Sr Sr Ba Pb Ba Ba Ba Ba Pb Sr, ×12, 16.09, +1.8
Ba Sr Ba Ba Ba Sr Sr Pb Sr Pb Ba Ba, ×12, 16.08, +2.2
Sr Ba Ba Ba Sr Sr Sr Pb Pb Ba Ba Ba, ×12, 16.08, +2.1
Ba Sr Sr Sr Sr Ba Ba Ba Ba Pb Ba Pb, ×12, 16.14, +2.2
Sr Ba Sr Sr Ba Ba Ba Ba Sr Ba Pb Pb, ×12, 16.07, +2.0
Sr Sr Sr Sr Pb Ba Ba Pb Ba Ba Ba Ba, P-1, ×6, 16.10, +1.8
Ba Sr Sr Sr Ba Ba Ba Ba Ba Pb Pb Sr, ×12, 16.10, +1.4
Ba Ba Sr Sr Sr Ba Ba Pb Pb Sr Ba Ba, ×12, 16.11, +2.3
Sr Sr Sr Sr Ba Ba Ba Pb Ba Ba Ba Pb, ×12, 16.09, +1.2
Sr Ba Sr Pb Sr Ba Ba Pb Sr Ba Ba Ba, P-1, ×6, 16.10, +2.1
Pb Sr Sr Sr Ba Ba Ba Pb Ba Ba Ba Sr, ×12, 16.09, +1.7
Ba Ba Sr Ba Sr Sr Ba Pb Sr Pb Ba Ba, ×12, 16.08, +2.3
Sr Pb Sr Sr Ba Ba Ba Ba Ba Ba Sr Pb, P-1, ×6, 16.07, +0.1
Sr Pb Sr Ba Ba Ba Sr Ba Ba Ba Pb Sr, ×12, 16.07, +2.2
Sr Ba Sr Sr Ba Sr Ba Ba Ba Ba Pb Pb, ×12, 16.08, +2.0
Ba Sr Sr Sr Ba Ba Ba Ba Pb Ba Pb Sr, ×12, 16.09, +2.3
Sr Pb Sr Sr Sr Ba Ba Pb Ba Ba Ba Ba, ×12, 16.11, +2.0
Ba Pb Sr Sr Ba Ba Ba Ba Ba Pb Sr Sr, ×12, 16.09, +1.5
Sr Ba Sr Sr Ba Pb Ba Ba Ba Ba Pb Sr, ×12, 16.09, +1.8
Sr Ba Ba Ba Ba Sr Sr Pb Sr Pb Ba Ba, ×12, 16.07, +2.3
Pb Ba Sr Sr Sr Ba Ba Pb Ba Sr Ba Ba, ×6, 16.10, +2.1
Sr Pb Sr Sr Ba Ba Ba Pb Sr Ba Ba Ba, ×12, 16.10, +1.9
Sr Sr Sr Pb Sr Ba Ba Pb Ba Ba Ba Ba, ×12, 16.11, +1.8
Sr Pb Sr Sr Sr Ba Ba Ba Ba Ba Pb Ba, ×12, 16.07, +2.2
Sr Ba Sr Sr Sr Ba Ba Ba Ba Ba Pb Pb, ×12, 16.08, +1.8
Ba Ba Sr Sr Pb Sr Sr Ba Ba Pb Ba Ba, ×12, 16.10, +2.3
Pb Ba Sr Sr Ba Ba Sr Ba Ba Ba Pb Sr, ×12, 16.08, +2.3
Ba Ba Sr Ba Sr Sr Pb Ba Ba Pb Sr Ba, P-1, ×6, 16.10, +2.2
Sr Ba Sr Sr Ba Ba Sr Ba Ba Ba Pb Pb, ×12, 16.08, +2.0
Ba Ba Sr Sr Sr Pb Ba Ba Pb Sr Ba Ba, P-1, ×6, 16.16, +1.9
Pb Sr Sr Sr Ba Ba Ba Pb Ba Ba Sr Ba, ×12, 16.09, +1.5
Sr Sr Sr Sr Ba Ba Ba Ba Ba Ba Pb Pb, P-1, ×6, 16.06, 0.0
Sr Sr Ba Sr Ba Ba Ba Ba Ba Pb Pb Sr, ×12, 16.08, +1.5
Ba Ba Ba Ba Ba Sr Sr Ba Pb Pb Sr Sr, P-1, ×6, 16.08, +2.2
Sr Ba Sr Sr Pb Ba Ba Pb Sr Ba Ba Ba, ×12, 16.09, +2.2
Pb Sr Sr Sr Ba Ba Ba Ba Ba Ba Pb Sr, P-1, ×6, 16.06, +0.4
Ba Pb Sr Sr Sr Ba Ba Ba Ba Ba Sr Pb, ×12, 16.08, +2.2
Sr Ba Sr Sr Ba Ba Ba Ba Pb Ba Pb Sr, ×12, 16.08, +1.8
Ba Sr Sr Sr Ba Ba Sr Pb Ba Ba Ba Pb, ×12, 16.09, +2.2
Sr Sr Sr Sr Ba Ba Ba Ba Pb Ba Ba Pb, ×12, 16.09, +1.4
Ba Pb Sr Sr Ba Ba Sr Ba Ba Ba Sr Pb, ×12, 16.08, +1.8
Ba Ba Ba Sr Ba Sr Sr Ba Ba Pb Pb Sr, ×12, 16.11, +2.2
Ba Sr Sr Sr Ba Ba Ba Pb Ba Ba Pb Sr, ×12, 16.07, +2.1
Sr Sr Sr Sr Ba Ba Ba Ba Ba Pb Ba Pb, ×12, 16.10, +1.6
Pb Sr Sr Sr Ba Ba Ba Ba Ba Pb Ba Sr, ×12, 16.09, +1.6
Pb Ba Sr Sr Sr Ba Ba Ba Ba Pb Ba Sr, ×12, 16.12, +2.3
Ba Ba Ba Ba Sr Sr Sr Ba Sr Pb Pb Ba, ×12, 16.09, +1.6
Sr Pb Sr Sr Ba Ba Ba Pb Ba Ba Ba Sr, ×12, 16.09, +1.7
Ba Ba Sr Ba Sr Ba Sr Sr Pb Pb Ba Ba, ×12, 16.08, +2.2
Pb Sr Sr Sr Sr Ba Ba Pb Ba Ba Ba Ba, ×12, 16.11, +2.0
Ba Ba Ba Ba Sr Sr Sr Ba Pb Pb Ba Sr, ×12, 16.07, +2.0
Sr Pb Sr Sr Ba Ba Ba Ba Sr Ba Ba Pb, ×12, 16.07, +1.8
Ba Ba Sr Sr Sr Ba Ba Pb Ba Sr Ba Pb, ×12, 16.14, +2.3
Sr Sr Sr Ba Ba Ba Ba Ba Ba Pb Pb Sr, ×12, 16.09, +2.1
Ba Pb Sr Sr Sr Ba Ba Pb Ba Sr Ba Ba, ×12, 16.13, +2.2
Ba Pb Sr Ba Ba Sr Sr Pb Sr Ba Ba Ba, ×12, 16.10, +2.2
Sr Ba Sr Sr Ba Ba Ba Ba Ba Pb Sr Pb, ×12, 16.09, +1.7
Sr Pb Sr Sr Ba Ba Ba Ba Ba Pb Sr Ba, ×12, 16.08, +1.9
Ba Ba Ba Ba Sr Sr Sr Ba Ba Pb Pb Sr, ×12, 16.10, +2.0
Ba Sr Sr Sr Ba Ba Ba Pb Ba Ba Sr Pb, ×12, 16.08, +1.5
Ba Ba Sr Sr Pb Ba Sr Pb Ba Sr Ba Ba, ×12, 16.08, +2.3
Ba Pb Sr Sr Ba Ba Sr Ba Ba Ba Pb Sr, ×12, 16.07, +2.1
Ba Ba Sr Ba Sr Pb Sr Sr Pb Ba Ba Ba, ×12, 16.07, +2.3
Sr Pb Sr Sr Ba Ba Ba Ba Pb Ba Sr Ba, ×12, 16.09, +1.4
Sr Pb Sr Sr Ba Ba Ba Ba Ba Pb Ba Sr, ×12, 16.09, +2.0
Ba Sr Ba Ba Ba Sr Sr Pb Pb Ba Ba Sr, ×12, 16.10, +2.2
Ba Ba Ba Ba Ba Sr Sr Pb Sr Pb Sr Ba, ×12, 16.07, +2.2
Ba Ba Ba Ba Ba Sr Sr Ba Sr Pb Pb Sr, ×12, 16.10, +2.1
Ba Ba Ba Sr Ba Sr Sr Pb Sr Pb Ba Ba, ×12, 16.07, +2.2
Ba Sr Pb Sr Ba Ba Sr Ba Ba Pb Ba Sr, ×12, 16.10, +2.2
Sr Pb Sr Sr Ba Ba Ba Ba Pb Ba Ba Sr, ×12, 16.09, +1.7
Sr Ba Sr Sr Sr Ba Ba Ba Pb Ba Pb Ba, ×12, 16.10, +2.3
Ba Pb Sr Ba Sr Sr Sr Pb Ba Ba Ba Ba, ×12, 16.10, +2.2
Sr Pb Sr Sr Sr Ba Ba Ba Ba Ba Ba Pb, ×12, 16.09, +2.0
Ba Ba Ba Ba Sr Sr Sr Ba Pb Pb Sr Ba, ×12, 16.07, +2.1
Sr Pb Sr Sr Ba Ba Sr Ba Ba Ba Ba Pb, ×12, 16.07, +1.8
Ba Sr Pb Sr Ba Ba Sr Ba Ba Ba Pb Sr, ×12, 16.07, +2.1
Pb Pb Sr Sr Ba Ba Sr Ba Ba Ba Ba Sr, ×12, 16.07, +2.0
Sr Pb Sr Sr Ba Ba Ba Pb Ba Ba Sr Ba, ×12, 16.10, +1.4
Sr Ba Sr Sr Ba Ba Ba Pb Ba Ba Sr Pb, ×12, 16.08, +1.8
Sr Pb Sr Ba Ba Ba Sr Ba Ba Ba Sr Pb, ×12, 16.07, +2.1
Pb Ba Sr Sr Ba Ba Ba Pb Ba Ba Sr Sr, ×12, 16.08, +1.8
Sr Sr Ba Ba Ba Sr Sr Ba Pb Ba Ba Pb, P-1, ×6, 16.11, +1.8
Pb Ba Sr Sr Sr Ba Ba Pb Sr Ba Ba Ba, ×12, 16.10, +2.2
Ba Ba Sr Sr Sr Ba Ba Ba Pb Sr Ba Pb, P-1, ×6, 16.16, +2.1
Ba Pb Sr Sr Sr Ba Ba Ba Pb Sr Ba Ba, ×6, 16.19, +2.1
Ba Ba Sr Ba Sr Sr Pb Ba Sr Pb Ba Ba, ×12, 16.08, +2.3
Ba Sr Sr Sr Ba Ba Ba Ba Ba Pb Sr Pb, ×12, 16.09, +1.7
Sr Ba Sr Sr Sr Pb Ba Ba Ba Ba Pb Ba, ×12, 16.11, +2.1
Ba Ba Sr Sr Sr Ba Ba Ba Ba Pb Sr Pb, ×12, 16.10, +2.2
Ba Ba Sr Sr Ba Ba Sr Ba Ba Pb Sr Pb, ×12, 16.10, +2.1

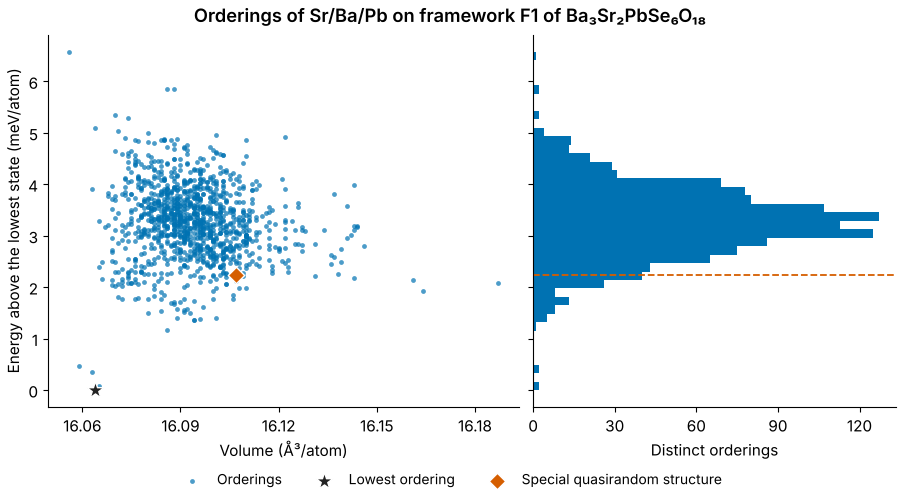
The 1,190 distinct orderings of Sr/Ba/Pb in the 60-atom cell of framework F1 lie from 0.0 to +6.6 meV/atom once relaxed. The special quasirandom structure lies at +2.2. The mean over all arrangements is +3.3.
